# The electronic structure of BaSr2Br3Cl3, state by state (part 2 of 2)

The nominal charges in BaSr2Br3Cl3 are Ba +2, Sr +2, Br -1 and Cl -1. A search with a learned interatomic potential found its low states, of which a few were chosen to stand for the rest. The states were relaxed in DFT (VASP 6.6.1, r²SCAN+rVV10, PAW, a cutoff of 600 eV, no spin-orbit coupling and no U), keeping their symmetry. They were picked by the potential's energies, as the lowest states of the close polymorphs and of some unlike ones, with samples of the orderings, so some low states are left out. The relaxations used a coarser k-mesh than the final energies and bands. A structure is given by its space group, its conventional cell in Å and degrees, and one atom of each site, with its Wyckoff position and fractional coordinates. Wave vectors and meshes refer to the primitive cell that was calculated, which isn't always the one printed. An atom's neighbours are those within 1.2 times the distance of its nearest, with each distance scaled by the two atoms' covalent radii, and any within the sum of those radii.

F2-9, an ordering of polymorph F2, has 18 atoms in the cell that was calculated.
Its relaxation, from the learned potential's structure, with the volume in Å³/atom, the pressure in GPa, the largest force in eV/Å and the energy in meV/atom above the last step's:
27.917 +0.65 0.024 +0.82
28.479 -0.13 0.023 +0.15
28.335 +0.03 0.003 0.00
Relaxed:
P21/m; a 7.941, b 4.657, c 13.792, α 90.0, β 90.3, γ 90.0
Ba 2e 0.264 0.250 0.087
Sr 2e 0.731 0.250 0.584
Sr 2e 0.232 0.750 0.743
Br 2e 0.479 0.750 0.218
Br 2e 0.965 0.750 0.125
Br 2e 0.860 0.750 0.419
Cl 2e 0.348 0.750 0.950
Cl 2e 0.867 0.750 0.699
Cl 2e 0.486 0.750 0.589
Ba has 9 Br/Cl at 3.07–3.43 Å; Sr has 9 Br/Cl at 2.93–3.42 Å.
By those neighbours, the Ba polyhedra share edges and faces with one another and form sheets; the Sr polyhedra share corners, edges and faces with one another and form sheets. All the bonds between cations and anions together form a three-dimensional network.

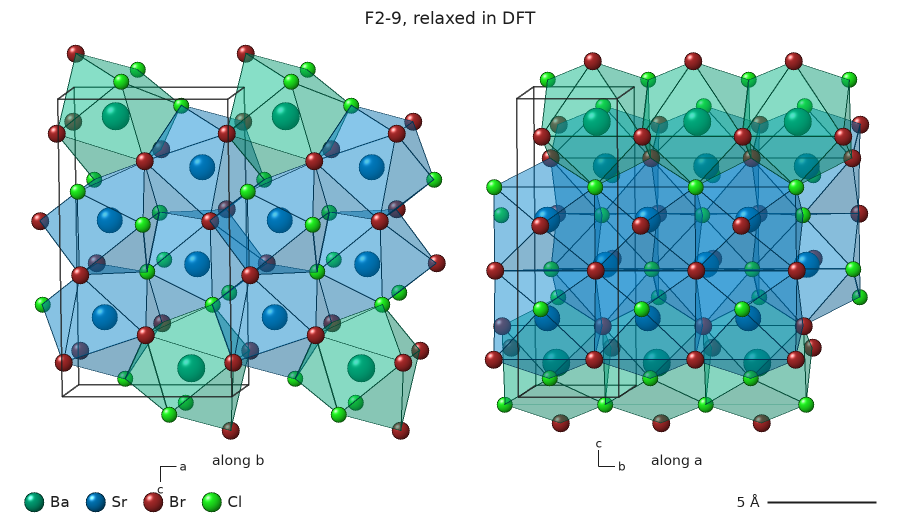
F2-9, relaxed in DFT, seen along b (left) and along a (right), with its conventional cell outlined. Polyhedra are drawn round Ba and Sr.

Volume 28.34 Å³/atom. Energy +6.7 meV/atom above DFT's lowest, where the learned potential had +6.9 above its own lowest of these.
On the final k-mesh, 5×3×2, the largest force is 0.002 eV/Å.
The gap is 4.99 eV, and direct.
The valence top lies at Γ, and is 74% Br p and 23% Cl p. Its inverse masses along x, y and z are 1.62, 0.50 and 0.13 per electron mass.
The conduction bottom lies at Γ, and is 49% Sr d, 30% Ba d, 10% Br d and 3% Cl s. Its inverse masses along x, y and z are 1.60, 1.72 and 1.29 per electron mass.
The relaxation and the bands in r²SCAN+rVV10 took 400 s on 60 CPU cores (Intel(R) Xeon(R) Processor).
In our DFT code, on that code's own k-mesh, r²SCAN without rVV10 gives a gap of 5.04 eV and the hybrid with 30.0% exact exchange 7.09 eV. That share is 1/ε∞, with ε∞ = 3.34 from r²SCAN's linear response for F1-1, since this one's own ε∞ wasn't calculated. Adding the shift gives 7.04 eV.
The bands nearest the valence top, in eV from it:
Γ: -0.50 -0.49 -0.43 -0.30 -0.17 -0.08 -0.01 0.00 4.99 5.55 5.67 5.68 5.87 6.14 6.24 6.38
Z: -0.56 -0.56 -0.44 -0.44 -0.27 -0.27 -0.17 -0.17 6.38 6.38 6.51 6.51 6.92 6.92 7.12 7.13
D: -0.46 -0.46 -0.41 -0.41 -0.27 -0.27 -0.21 -0.21 6.31 6.31 6.49 6.49 6.93 6.93 7.21 7.21
B: -0.42 -0.40 -0.39 -0.33 -0.23 -0.16 -0.12 -0.01 5.13 5.43 5.74 5.79 5.88 6.07 6.36 6.42
A: -0.44 -0.43 -0.41 -0.40 -0.26 -0.21 -0.12 -0.10 5.56 5.83 5.99 6.03 6.16 6.18 6.31 6.34
E: -0.50 -0.50 -0.37 -0.37 -0.30 -0.30 -0.07 -0.07 6.66 6.66 6.77 6.77 6.85 6.85 7.21 7.21
C_2: -0.50 -0.50 -0.36 -0.36 -0.26 -0.26 -0.10 -0.10 6.69 6.69 6.75 6.75 6.96 6.96 7.08 7.08
Y_2: -0.46 -0.43 -0.39 -0.32 -0.23 -0.21 -0.13 -0.06 5.57 5.80 5.98 6.01 6.13 6.22 6.34 6.41
0.5 of the way from Γ to Z: -0.56 -0.51 -0.40 -0.38 -0.26 -0.22 -0.18 -0.10 5.64 6.14 6.15 6.33 6.41 6.43 6.64 6.80
0.5 of the way from Z to D: -0.52 -0.52 -0.43 -0.43 -0.27 -0.27 -0.19 -0.19 6.34 6.34 6.50 6.50 6.92 6.92 7.16 7.16
0.5 of the way from D to B: -0.54 -0.54 -0.48 -0.41 -0.32 -0.18 -0.11 -0.06 5.77 6.00 6.18 6.26 6.46 6.51 6.63 6.65
0.5 of the way from B to Γ: -0.50 -0.47 -0.34 -0.33 -0.15 -0.11 -0.11 -0.01 5.05 5.52 5.71 5.72 5.87 6.07 6.27 6.41
0.5 of the way from Γ to A: -0.47 -0.42 -0.41 -0.32 -0.26 -0.18 -0.10 -0.04 5.25 5.69 5.82 5.94 5.96 6.14 6.27 6.43
0.5 of the way from A to E: -0.43 -0.42 -0.35 -0.33 -0.28 -0.20 -0.15 -0.08 6.12 6.12 6.25 6.38 6.40 6.46 6.69 6.80
0.5 of the way from E to Z: -0.47 -0.47 -0.42 -0.42 -0.26 -0.26 -0.14 -0.14 6.46 6.46 6.71 6.71 6.88 6.88 7.17 7.17
0.5 of the way from Z to C_2: -0.50 -0.50 -0.43 -0.43 -0.25 -0.25 -0.15 -0.15 6.49 6.49 6.69 6.69 6.96 6.96 7.09 7.09
0.5 of the way from C_2 to Y_2: -0.44 -0.41 -0.36 -0.34 -0.28 -0.24 -0.14 -0.10 6.18 6.21 6.32 6.40 6.42 6.51 6.54 6.71
0.5 of the way from Y_2 to Γ: -0.52 -0.44 -0.41 -0.27 -0.25 -0.15 -0.09 -0.04 5.21 5.78 5.81 5.88 5.96 6.13 6.29 6.45
The density of states per eV and atom, smeared by 0.1 eV, against the energy in eV from the valence top. An orbital's share counts only what lies in the atoms' spheres. Energies with no states are left out. Columns: total, Cl p, Br p, Sr d, Ba d.
-3.0: 0.03 0.01 0.00 0.00 0.00
-2.8: 0.50 0.11 0.07 0.01 0.00
-2.6: 1.24 0.27 0.18 0.01 0.00
-2.4: 1.29 0.28 0.19 0.01 0.00
-2.2: 1.32 0.30 0.21 0.01 0.00
-2.0: 1.44 0.35 0.21 0.01 0.00
-1.8: 1.48 0.36 0.24 0.01 0.00
-1.6: 1.31 0.30 0.25 0.01 0.00
-1.4: 1.17 0.27 0.23 0.02 0.00
-1.2: 1.20 0.22 0.34 0.02 0.00
-1.0: 1.45 0.18 0.56 0.02 0.00
-0.8: 1.65 0.20 0.66 0.02 0.00
-0.6: 1.87 0.26 0.74 0.02 0.00
-0.4: 1.89 0.28 0.75 0.02 0.00
-0.2: 1.55 0.25 0.61 0.01 0.00
0.0: 0.57 0.10 0.23 0.00 0.00
0.2: 0.02 0.00 0.01 0.00 0.00
5.0: 0.02 0.00 0.00 0.00 0.00
5.2: 0.03 0.00 0.00 0.00 0.00
5.4: 0.11 0.00 0.00 0.02 0.01
5.6: 0.12 0.00 0.00 0.02 0.01
5.8: 0.34 0.00 0.01 0.06 0.03
6.0: 0.46 0.00 0.01 0.08 0.04
6.2: 0.75 0.01 0.01 0.13 0.07
6.4: 0.94 0.01 0.02 0.16 0.09
6.6: 1.11 0.01 0.02 0.22 0.11
6.8: 1.14 0.01 0.02 0.26 0.10
7.0: 1.26 0.01 0.03 0.34 0.10
7.2: 1.45 0.02 0.04 0.42 0.11
7.4: 1.54 0.02 0.05 0.45 0.12
7.6: 1.55 0.02 0.05 0.51 0.11
7.8: 1.49 0.02 0.05 0.51 0.11
8.0: 1.37 0.02 0.06 0.52 0.09
8.2: 1.51 0.03 0.06 0.62 0.09
8.4: 1.22 0.04 0.04 0.48 0.08

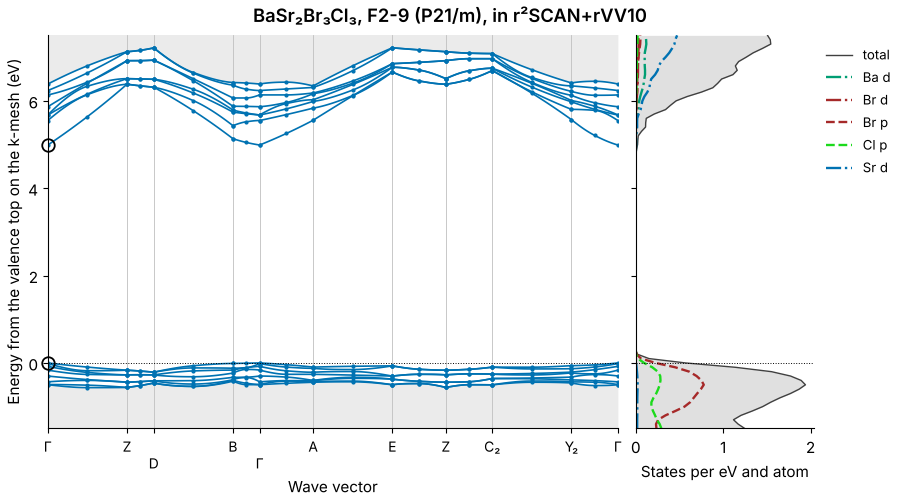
Bands and density of states of F2-9, in its cell of 18 atoms. The gap is 4.99 eV and direct. The valence top lies at Γ with most weight on Br p, and the conduction bottom at Γ with most on Sr d. Dots are calculated levels and lines join them in order of energy; only 16 bands round the valence top were kept, and any others lie in the grey areas. Rings mark the band edges.

F3-1, one ordering of polymorph F3, has 9 atoms in the cell that was calculated.
Its relaxation, from the learned potential's structure, with the volume in Å³/atom, the pressure in GPa, the largest force in eV/Å and the energy in meV/atom above the last step's:
27.702 +0.66 0.025 +0.82
28.260 -0.15 0.027 +0.14
28.114 +0.04 0.001 0.00
Relaxed:
P-6; a 7.975, b 7.975, c 4.593, α 90.0, β 90.0, γ 120.0
Ba 1b 0.000 0.000 0.500
Sr 1e 0.667 0.333 0.000
Sr 1d 0.333 0.667 0.500
Br 3j 0.657 0.737 0.000
Cl 3k 0.921 0.579 0.500
Ba has 9 Br/Cl at 3.09–3.38 Å; Sr has 9 Br/Cl at 3.00–3.29 Å.
By those neighbours, the Ba polyhedra share faces with one another and form chains; the Sr polyhedra share edges and faces with one another and form a three-dimensional network. All the bonds between cations and anions together form a three-dimensional network.

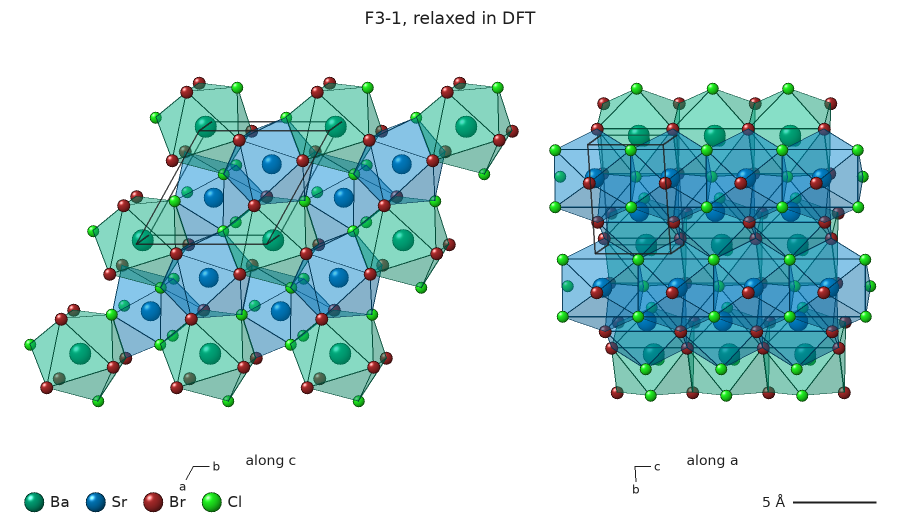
F3-1, relaxed in DFT, seen along c (left) and along a (right), with its conventional cell outlined. Polyhedra are drawn round Ba and Sr.

Volume 28.11 Å³/atom. Energy +4.8 meV/atom above DFT's lowest, where the learned potential had +5.2 above its own lowest of these.
On the final k-mesh, 5×4×4, the largest force is 0.001 eV/Å.
The gap is 4.67 eV, and direct.
The valence top lies at Γ, and is 67% Br p and 30% Cl p, 2-fold degenerate or nearly so. Its inverse masses along x, y and z, as a mean over those bands, are 1.16, 1.16 and 0.56 per electron mass.
The conduction bottom lies at Γ, and is 43% Sr d, 29% Ba d, 9% Br d, 9% Br s and 4% Sr s. Its inverse masses along x, y and z are 1.77, 1.77 and 1.94 per electron mass.
The relaxation and the bands in r²SCAN+rVV10 took 2.33 CPU core-hours.
In our DFT code, on that code's own k-mesh, r²SCAN without rVV10 gives a gap of 4.73 eV and the hybrid with 30.0% exact exchange 6.76 eV. That share is 1/ε∞, with ε∞ = 3.34 from r²SCAN's linear response for F1-1, since this one's own ε∞ wasn't calculated. Adding the shift gives 6.71 eV.
The bands nearest the valence top, in eV from it:
Γ: -0.62 -0.10 0.00 0.00 4.67 5.82 5.82 5.97
M: -0.47 -0.46 -0.23 -0.11 5.48 5.72 6.36 6.50
K: -0.55 -0.42 -0.20 -0.09 5.59 5.87 6.03 6.60
A: -0.56 -0.56 -0.29 -0.29 6.19 6.19 7.23 7.36
L: -0.49 -0.40 -0.20 -0.08 6.61 6.87 6.99 7.03
H: -0.38 -0.28 -0.28 -0.12 6.75 6.86 7.05 7.18
0.25 of the way from Γ to M: -0.55 -0.12 -0.10 -0.01 4.76 5.81 5.90 6.11
0.5 of the way from Γ to M: -0.42 -0.35 -0.20 -0.04 4.99 5.81 6.12 6.46
0.75 of the way from Γ to M: -0.50 -0.33 -0.29 -0.08 5.28 5.78 6.34 6.55
0.25 of the way from M to K: -0.47 -0.46 -0.23 -0.11 5.49 5.73 6.31 6.52
0.5 of the way from M to K: -0.48 -0.44 -0.22 -0.10 5.52 5.77 6.21 6.56
0.75 of the way from M to K: -0.51 -0.42 -0.21 -0.09 5.57 5.83 6.09 6.59
0.25 of the way from K to Γ: -0.46 -0.39 -0.24 -0.08 5.41 5.85 6.17 6.60
0.5 of the way from K to Γ: -0.47 -0.36 -0.24 -0.05 5.07 5.83 6.15 6.57
0.75 of the way from K to Γ: -0.54 -0.13 -0.13 -0.01 4.79 5.82 5.92 6.15
0.25 of the way from Γ to A: -0.63 -0.28 -0.06 -0.06 4.89 5.98 5.98 6.33
0.5 of the way from Γ to A: -0.64 -0.55 -0.20 -0.20 5.50 6.38 6.38 6.66
0.75 of the way from Γ to A: -0.59 -0.59 -0.28 -0.28 6.29 6.29 6.41 7.07
0.25 of the way from A to L: -0.58 -0.53 -0.29 -0.24 6.23 6.26 7.25 7.27
0.5 of the way from A to L: -0.60 -0.42 -0.32 -0.16 6.35 6.47 7.12 7.24
0.75 of the way from A to L: -0.52 -0.37 -0.27 -0.10 6.51 6.73 7.02 7.13
0.25 of the way from L to H: -0.46 -0.39 -0.21 -0.09 6.63 6.85 7.00 7.07
0.5 of the way from L to H: -0.39 -0.38 -0.22 -0.10 6.69 6.84 7.02 7.14
0.75 of the way from L to H: -0.38 -0.33 -0.25 -0.11 6.73 6.85 7.04 7.19
0.25 of the way from H to A: -0.36 -0.36 -0.28 -0.11 6.66 6.77 7.07 7.19
0.5 of the way from H to A: -0.46 -0.43 -0.32 -0.14 6.42 6.54 7.13 7.24
0.75 of the way from H to A: -0.58 -0.52 -0.30 -0.23 6.25 6.29 7.25 7.25
0.25 of the way from L to M: -0.57 -0.39 -0.18 -0.09 6.38 6.73 6.87 7.00
0.5 of the way from L to M: -0.41 -0.33 -0.21 -0.13 5.96 6.33 6.52 6.80
0.75 of the way from L to M: -0.34 -0.30 -0.28 -0.18 5.62 5.89 6.40 6.57
0.25 of the way from H to K: -0.46 -0.27 -0.23 -0.13 6.54 6.57 6.82 7.14
0.5 of the way from H to K: -0.40 -0.29 -0.26 -0.24 6.18 6.25 6.28 6.96
0.75 of the way from H to K: -0.45 -0.44 -0.26 -0.17 5.74 6.01 6.07 6.66
The density of states per eV and atom, smeared by 0.1 eV, against the energy in eV from the valence top. An orbital's share counts only what lies in the atoms' spheres. Energies with no states are left out. Columns: total, Cl p, Br p.
-3.0: 0.01 0.00 0.00
-2.8: 0.39 0.08 0.06
-2.6: 1.20 0.25 0.18
-2.4: 1.47 0.29 0.26
-2.2: 1.06 0.21 0.20
-2.0: 1.19 0.24 0.23
-1.8: 1.38 0.28 0.29
-1.6: 1.40 0.30 0.30
-1.4: 1.40 0.26 0.36
-1.2: 1.41 0.28 0.37
-1.0: 1.72 0.27 0.58
-0.8: 1.55 0.25 0.53
-0.6: 1.84 0.30 0.66
-0.4: 1.78 0.31 0.64
-0.2: 1.61 0.30 0.58
0.0: 0.57 0.11 0.21
0.2: 0.02 0.00 0.01
4.6: 0.01 0.00 0.00
4.8: 0.02 0.00 0.00
5.0: 0.07 0.00 0.00
5.2: 0.04 0.00 0.00
5.4: 0.20 0.00 0.01
5.6: 0.14 0.00 0.00
5.8: 0.37 0.00 0.01
6.0: 0.21 0.00 0.00

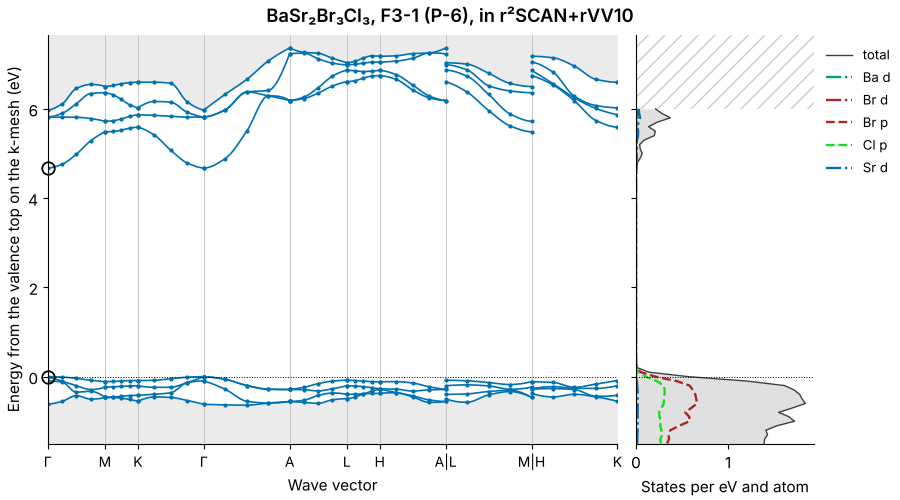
Bands and density of states of F3-1, in its cell of 9 atoms. The gap is 4.67 eV and direct. The valence top lies at Γ with most weight on Br p, and the conduction bottom at Γ with most on Sr d. Dots are calculated levels and lines join them in order of energy; only 8 bands round the valence top were kept, and any others lie in the grey areas. Rings mark the band edges. The density of states is known only up to 6.0 eV, and is hatched above.

F3-11, an ordering of polymorph F3, has 36 atoms in the cell that was calculated.
Its relaxation, from the learned potential's structure, with the volume in Å³/atom, the pressure in GPa, the largest force in eV/Å and the energy in meV/atom above the last step's:
27.740 +0.65 0.035 +0.82
28.299 -0.18 0.034 +0.15
28.149 +0.02 0.004 0.00
Relaxed:
P1; a 9.209, b 9.209, c 12.169, α 95.4, β 95.4, γ 97.3
Ba 0.460 0.792 0.876
Ba 0.042 0.709 0.625
Ba 0.291 0.958 0.374
Ba 0.957 0.290 0.372
Sr 0.999 0.001 0.000
Sr 0.252 0.252 0.753
Sr 0.709 0.044 0.626
Sr 0.501 0.499 0.500
Sr 0.541 0.211 0.123
Sr 0.747 0.747 0.248
Sr 0.208 0.541 0.123
Sr 0.792 0.457 0.875
Br 0.457 0.450 0.956
Br 0.442 0.849 0.148
Br 0.101 0.692 0.900
Br 0.706 0.704 0.704
Br 0.695 0.108 0.898
Br 0.358 0.949 0.651
Br 0.948 0.955 0.455
Br 0.941 0.350 0.651
Br 0.601 0.194 0.397
Br 0.205 0.207 0.200
Br 0.196 0.599 0.393
Br 0.847 0.441 0.143
Cl 0.313 0.067 0.942
Cl 0.315 0.559 0.686
Cl 0.754 0.744 0.998
Cl 0.568 0.312 0.689
Cl 0.567 0.814 0.442
Cl 0.996 0.005 0.751
Cl 0.809 0.563 0.434
Cl 0.803 0.059 0.182
Cl 0.252 0.252 0.503
Cl 0.060 0.806 0.185
Cl 0.062 0.319 0.939
Cl 0.496 0.497 0.247
Ba has 9 Br/Cl at 3.07–3.41 Å; Sr has 9 Br/Cl at 2.98–3.39 Å.
By those neighbours, the Ba polyhedra share corners and faces with one another and form a three-dimensional network; the Sr polyhedra share corners, edges and faces with one another and form a three-dimensional network. All the bonds between cations and anions together form a three-dimensional network.

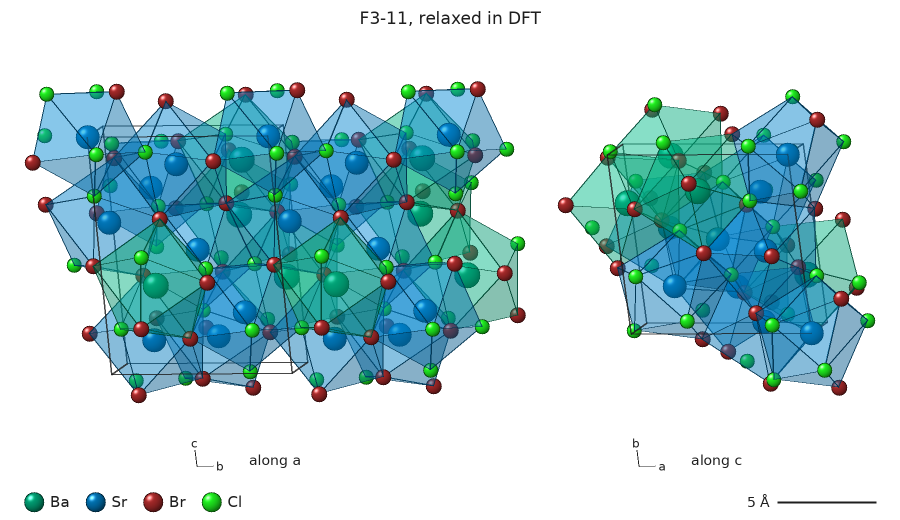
F3-11, relaxed in DFT, seen along a (left) and along c (right), with its conventional cell outlined. Polyhedra are drawn round Ba and Sr.

Volume 28.15 Å³/atom. Energy +6.8 meV/atom above DFT's lowest, where the learned potential had +7.2 above its own lowest of these.
On the final k-mesh, 3×3×2, the largest force is 0.013 eV/Å.
The gap is 4.69 eV, and direct.
The valence top lies at k = (0.000, 0.000, 0.000) in the calculated cell's axes, and is 66% Br p and 31% Cl p, 2-fold degenerate or nearly so. Its inverse masses along x, y and z, as a mean over those bands, are 0.95, 0.88 and 0.81 per electron mass.
The conduction bottom lies at k = (0.000, 0.000, 0.000) in the calculated cell's axes, and is 46% Sr d, 26% Ba d, 9% Br s, 9% Br d and 5% Sr s. Its inverse masses along x, y and z are 1.83, 1.84 and 1.83 per electron mass.
The relaxation and the bands in r²SCAN+rVV10 took 1783 s on 60 CPU cores (Intel(R) Xeon(R) Processor).
In our DFT code, on that code's own k-mesh, r²SCAN without rVV10 gives a gap of 4.74 eV and the hybrid with 30.0% exact exchange 6.78 eV. That share is 1/ε∞, with ε∞ = 3.34 from r²SCAN's linear response for F1-1, since this one's own ε∞ wasn't calculated. Adding the shift gives 6.72 eV.
The density of states per eV and atom, smeared by 0.1 eV, against the energy in eV from the valence top. An orbital's share counts only what lies in the atoms' spheres. Energies with no states are left out. Columns: total, Cl p, Br p, Sr d, Ba d.
-3.0: 0.01 0.00 0.00 0.00 0.00
-2.8: 0.41 0.08 0.06 0.00 0.00
-2.6: 1.20 0.25 0.18 0.01 0.00
-2.4: 1.40 0.28 0.25 0.01 0.00
-2.2: 1.18 0.24 0.21 0.01 0.00
-2.0: 1.04 0.21 0.21 0.01 0.00
-1.8: 1.44 0.31 0.28 0.01 0.00
-1.6: 1.44 0.30 0.31 0.02 0.00
-1.4: 1.43 0.27 0.37 0.02 0.00
-1.2: 1.43 0.25 0.43 0.02 0.01
-1.0: 1.65 0.27 0.54 0.02 0.01
-0.8: 1.64 0.28 0.55 0.02 0.01
-0.6: 1.89 0.30 0.69 0.02 0.00
-0.4: 1.69 0.30 0.61 0.02 0.00
-0.2: 1.56 0.29 0.56 0.01 0.00
0.0: 0.56 0.11 0.21 0.00 0.00
0.2: 0.01 0.00 0.01 0.00 0.00
4.6: 0.01 0.00 0.00 0.00 0.00
4.8: 0.01 0.00 0.00 0.00 0.00
5.0: 0.06 0.00 0.00 0.01 0.01
5.2: 0.08 0.00 0.00 0.01 0.01
5.4: 0.13 0.00 0.00 0.02 0.01
5.6: 0.14 0.00 0.00 0.02 0.01
5.8: 0.32 0.00 0.01 0.04 0.03
6.0: 0.41 0.00 0.01 0.06 0.04
6.2: 0.53 0.01 0.01 0.08 0.06
6.4: 0.76 0.01 0.01 0.13 0.08
6.6: 1.20 0.01 0.02 0.23 0.12
6.8: 1.47 0.02 0.03 0.35 0.12
7.0: 1.28 0.01 0.03 0.34 0.10
7.2: 1.38 0.01 0.04 0.40 0.10
7.4: 1.32 0.01 0.04 0.42 0.09
7.6: 1.14 0.01 0.04 0.39 0.08
7.8: 1.47 0.02 0.06 0.53 0.10

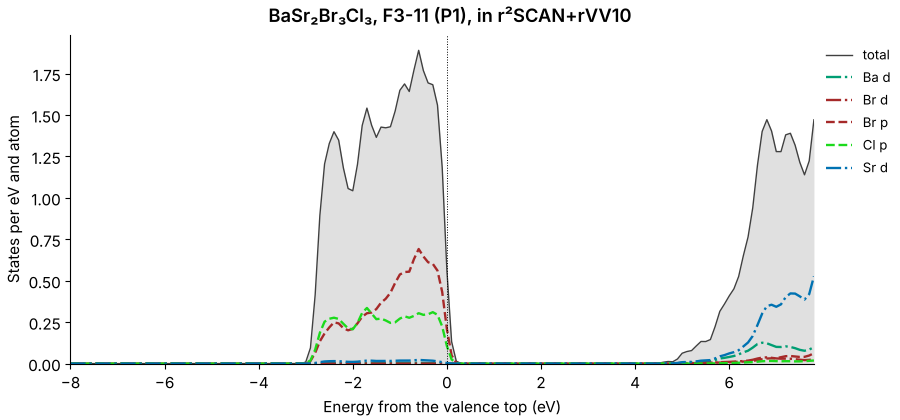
Density of states of F3-11, smeared by 0.1 eV. The gap on the k-mesh is 4.69 eV. The valence top has most weight on Br p, and the conduction bottom on Sr d. No bands along a path were calculated for this cell of 36 atoms.

F3-223, an ordering of polymorph F3, has 36 atoms in the cell that was calculated.
Relaxed:
P1; a 9.209, b 9.221, c 12.239, α 95.8, β 96.0, γ 96.7
Ba 0.464 0.791 0.873
Ba 0.034 0.706 0.625
Ba 0.248 0.249 0.750
Ba 0.757 0.756 0.253
Sr 0.000 0.004 0.002
Sr 0.706 0.044 0.624
Sr 0.297 0.961 0.374
Sr 0.505 0.500 0.507
Sr 0.962 0.293 0.372
Sr 0.541 0.202 0.122
Sr 0.196 0.541 0.123
Sr 0.791 0.461 0.871
Br 0.463 0.454 0.958
Br 0.444 0.858 0.151
Br 0.104 0.688 0.900
Br 0.690 0.110 0.899
Br 0.354 0.944 0.644
Br 0.960 0.967 0.460
Br 0.938 0.346 0.644
Br 0.605 0.185 0.398
Br 0.490 0.492 0.250
Br 0.200 0.203 0.203
Br 0.188 0.605 0.394
Br 0.854 0.443 0.146
Cl 0.310 0.061 0.944
Cl 0.315 0.565 0.683
Cl 0.762 0.750 0.994
Cl 0.572 0.312 0.687
Cl 0.561 0.813 0.448
Cl 0.982 0.995 0.755
Cl 0.704 0.693 0.705
Cl 0.809 0.549 0.438
Cl 0.814 0.075 0.185
Cl 0.253 0.251 0.490
Cl 0.076 0.819 0.187
Cl 0.054 0.317 0.941
Ba has 9 Br/Cl at 3.05–3.44 Å; Sr has 9 Br/Cl at 2.96–3.48 Å.
By those neighbours, the Ba polyhedra share corners, edges and faces with one another and form a three-dimensional network; the Sr polyhedra share corners, edges and faces with one another and form a three-dimensional network. All the bonds between cations and anions together form a three-dimensional network.
Volume 28.33 Å³/atom. Energy +16.5 meV/atom above DFT's lowest, where the learned potential had +16.6 above its own lowest of these.
On the final k-mesh, 3×3×2, the largest force is 0.020 eV/Å.
The gap is 4.68 eV, and direct.
The valence top lies at k = (0.000, 0.000, 0.000) in the calculated cell's axes, and is 82% Br p and 14% Cl p. Its inverse masses along x, y and z are 0.49, 0.86 and 0.01 per electron mass.
The conduction bottom lies at k = (0.000, 0.000, 0.000) in the calculated cell's axes, and is 57% Sr d, 16% Ba d, 10% Br s, 8% Br d and 4% Sr s. Its inverse masses along x, y and z are 1.78, 1.77 and 1.77 per electron mass.
The relaxation and the bands in r²SCAN+rVV10 took 958 s on 60 CPU cores (Intel(R) Xeon(R) Processor).
In our DFT code, on that code's own k-mesh, r²SCAN without rVV10 gives a gap of 4.74 eV and the hybrid with 30.0% exact exchange 6.75 eV. That share is 1/ε∞, with ε∞ = 3.34 from r²SCAN's linear response for F1-1, since this one's own ε∞ wasn't calculated. Adding the shift gives 6.69 eV.

F3-307, an ordering of polymorph F3, has 36 atoms in the cell that was calculated.
Relaxed:
P1; a 9.212, b 9.232, c 12.225, α 95.3, β 95.5, γ 97.1
Ba 0.004 0.997 0.999
Ba 0.455 0.788 0.871
Ba 0.959 0.293 0.375
Ba 0.795 0.466 0.872
Sr 0.038 0.709 0.623
Sr 0.250 0.248 0.748
Sr 0.710 0.046 0.629
Sr 0.287 0.962 0.375
Sr 0.501 0.498 0.508
Sr 0.540 0.201 0.122
Sr 0.758 0.751 0.252
Sr 0.204 0.546 0.118
Br 0.452 0.451 0.953
Br 0.437 0.856 0.149
Br 0.563 0.818 0.442
Br 0.694 0.104 0.895
Br 0.347 0.943 0.646
Br 0.959 0.952 0.455
Br 0.943 0.349 0.648
Br 0.599 0.195 0.400
Br 0.498 0.497 0.247
Br 0.210 0.202 0.205
Br 0.194 0.607 0.401
Br 0.857 0.442 0.147
Cl 0.322 0.069 0.935
Cl 0.301 0.560 0.685
Cl 0.746 0.747 0.005
Cl 0.105 0.693 0.899
Cl 0.562 0.308 0.687
Cl 0.997 0.994 0.742
Cl 0.707 0.705 0.706
Cl 0.814 0.568 0.445
Cl 0.802 0.061 0.189
Cl 0.254 0.246 0.500
Cl 0.066 0.806 0.193
Cl 0.071 0.322 0.936
Ba has 9 Br/Cl at 3.04–3.42 Å; Sr has 9 Br/Cl at 2.95–3.46 Å.
By those neighbours, the Ba polyhedra share corners, edges and faces with one another and form a three-dimensional network; the Sr polyhedra share corners, edges and faces with one another and form a three-dimensional network. All the bonds between cations and anions together form a three-dimensional network.
Volume 28.37 Å³/atom. Energy +20.7 meV/atom above DFT's lowest, where the learned potential had +20.5 above its own lowest of these.
On the final k-mesh, 3×3×2, the largest force is 0.033 eV/Å.
The gap is 4.54 eV, and the smallest direct one 4.55 eV.
The valence top lies at k = (0.000, 0.333, 0.500) in the calculated cell's axes, and is 90% Br p and 6% Cl p. Its inverse masses along x, y and z are 0.66, 0.01 and 0.07 per electron mass.
The conduction bottom lies at k = (0.000, 0.000, 0.000) in the calculated cell's axes, and is 53% Sr d, 20% Ba d, 8% Br s, 7% Br d and 6% Sr s. Its inverse masses along x, y and z are 1.82, 1.78 and 1.81 per electron mass.
The relaxation and the bands in r²SCAN+rVV10 took 1745 s on 60 CPU cores (Intel(R) Xeon(R) Processor).
In our DFT code, on that code's own k-mesh, r²SCAN without rVV10 gives a gap of 4.59 eV and the hybrid with 30.0% exact exchange 6.58 eV. That share is 1/ε∞, with ε∞ = 3.34 from r²SCAN's linear response for F1-1, since this one's own ε∞ wasn't calculated. Adding the shift gives 6.53 eV.

F3-484, an ordering of polymorph F3, has 36 atoms in the cell that was calculated.
Relaxed:
P1; a 9.223, b 9.244, c 12.222, α 95.1, β 95.5, γ 97.2
Ba 0.752 0.754 0.253
Ba 0.954 0.285 0.375
Ba 0.711 0.032 0.628
Ba 0.804 0.468 0.876
Sr 0.000 0.003 0.001
Sr 0.211 0.540 0.118
Sr 0.296 0.951 0.369
Sr 0.043 0.698 0.621
Sr 0.491 0.503 0.491
Sr 0.242 0.259 0.755
Sr 0.474 0.802 0.883
Sr 0.539 0.207 0.127
Br 0.542 0.549 0.045
Br 0.317 0.902 0.102
Br 0.296 0.298 0.290
Br 0.900 0.312 0.103
Br 0.061 0.647 0.355
Br 0.430 0.186 0.558
Br 0.043 0.033 0.543
Br 0.807 0.398 0.603
Br 0.188 0.925 0.811
Br 0.498 0.513 0.749
Br 0.389 0.803 0.592
Br 0.554 0.151 0.857
Cl 0.956 0.695 0.062
Cl 0.427 0.685 0.308
Cl 0.254 0.253 0.003
Cl 0.150 0.549 0.856
Cl 0.677 0.426 0.310
Cl 0.181 0.438 0.566
Cl 0.015 0.002 0.248
Cl 0.940 0.186 0.816
Cl 0.750 0.736 0.509
Cl 0.639 0.052 0.348
Cl 0.693 0.951 0.062
Cl 0.792 0.804 0.805
Ba has 9 Br/Cl at 3.05–3.47 Å; Sr has 8 or 9 Br/Cl at 2.92–3.57 Å (uncounted ones from 3.53).
By those neighbours, the Ba polyhedra share corners, edges and faces with one another and form sheets; the Sr polyhedra share corners, edges and faces with one another and form a three-dimensional network. All the bonds between cations and anions together form a three-dimensional network.
Volume 28.43 Å³/atom. Energy +26.2 meV/atom above DFT's lowest, where the learned potential had +25.9 above its own lowest of these.
On the final k-mesh, 3×3×2, the largest force is 0.015 eV/Å.
The gap is 4.57 eV, and the smallest direct one 4.59 eV.
The valence top lies at k = (0.333, 0.000, 0.500) in the calculated cell's axes, and is 90% Br p and 7% Cl p. Its inverse masses along x, y and z are 0.06, 0.64 and 0.18 per electron mass.
The conduction bottom lies at k = (0.000, 0.000, 0.000) in the calculated cell's axes, and is 52% Sr d, 21% Ba d, 8% Br s, 7% Br d and 6% Sr s. Its inverse masses along x, y and z are 1.73, 1.82 and 1.82 per electron mass.
The relaxation and the bands in r²SCAN+rVV10 took 23.92 CPU core-hours.
In our DFT code, on that code's own k-mesh, r²SCAN without rVV10 gives a gap of 4.62 eV and the hybrid with 30.0% exact exchange 6.61 eV. That share is 1/ε∞, with ε∞ = 3.34 from r²SCAN's linear response for F1-1, since this one's own ε∞ wasn't calculated. Adding the shift gives 6.57 eV.

F3-547, an ordering of polymorph F3, has 36 atoms in the cell that was calculated.
Relaxed:
P1; a 9.199, b 9.248, c 12.251, α 95.1, β 95.1, γ 96.9
Ba 0.253 0.245 0.753
Ba 0.964 0.290 0.365
Ba 0.532 0.201 0.125
Ba 0.796 0.461 0.872
Sr 0.003 0.989 0.001
Sr 0.461 0.792 0.874
Sr 0.054 0.715 0.625
Sr 0.710 0.046 0.621
Sr 0.289 0.945 0.368
Sr 0.494 0.524 0.510
Sr 0.747 0.758 0.248
Sr 0.197 0.548 0.110
Br 0.452 0.463 0.957
Br 0.438 0.844 0.145
Br 0.700 0.715 0.706
Br 0.689 0.098 0.891
Br 0.360 0.939 0.647
Br 0.814 0.572 0.442
Br 0.266 0.250 0.489
Br 0.960 0.956 0.456
Br 0.948 0.354 0.647
Br 0.612 0.191 0.397
Br 0.474 0.501 0.255
Br 0.850 0.450 0.147
Cl 0.308 0.042 0.937
Cl 0.310 0.573 0.697
Cl 0.746 0.753 0.999
Cl 0.103 0.689 0.903
Cl 0.572 0.316 0.681
Cl 0.564 0.825 0.437
Cl 0.993 0.988 0.750
Cl 0.814 0.058 0.180
Cl 0.063 0.801 0.191
Cl 0.063 0.305 0.949
Cl 0.202 0.175 0.200
Cl 0.198 0.628 0.419
Ba has 9 Br/Cl at 3.07–3.54 Å; Sr has 7 or 9 Br/Cl at 2.91–3.59 Å.
By those neighbours, the Ba polyhedra share corners, edges and faces with one another and form sheets; the Sr polyhedra share corners, edges and faces with one another and form a three-dimensional network. All the bonds between cations and anions together form a three-dimensional network.
Volume 28.48 Å³/atom. Energy +27.8 meV/atom above DFT's lowest, where the learned potential had +27.4 above its own lowest of these.
On the final k-mesh, 3×3×2, the largest force is 0.025 eV/Å.
The gap is 4.47 eV, and the smallest direct one 4.49 eV.
The valence top lies at k = (0.000, 0.333, 0.500) in the calculated cell's axes, and is 88% Br p and 10% Cl p. Its inverse masses along x, y and z are 0.67, 0.08 and 0.07 per electron mass.
The conduction bottom lies at k = (0.000, 0.000, 0.000) in the calculated cell's axes, and is 50% Sr d, 22% Ba d, 8% Br s, 7% Br d and 6% Sr s. Its inverse masses along x, y and z are 1.68, 1.75 and 1.74 per electron mass.
The relaxation and the bands in r²SCAN+rVV10 took 1851 s on 60 CPU cores (AMD EPYC).
In our DFT code, on that code's own k-mesh, r²SCAN without rVV10 gives a gap of 4.52 eV and the hybrid with 30.0% exact exchange 6.52 eV. That share is 1/ε∞, with ε∞ = 3.34 from r²SCAN's linear response for F1-1, since this one's own ε∞ wasn't calculated. Adding the shift gives 6.46 eV.

F4-1, one ordering of polymorph F4, has 18 atoms in the cell that was calculated.
Its relaxation, from the learned potential's structure, with the volume in Å³/atom, the pressure in GPa, the largest force in eV/Å and the energy in meV/atom above the last step's:
28.185 +0.62 0.041 +0.77
28.753 -0.13 0.045 +0.26
28.577 +0.03 0.005 0.00
Relaxed:
P21/m; a 9.172, b 4.672, c 12.207, α 90.0, β 100.5, γ 90.0
Ba 2e 0.259 0.750 0.012
Sr 2e 0.920 0.250 0.652
Sr 2e 0.578 0.250 0.332
Br 2e 0.677 0.750 0.516
Br 2e 0.760 0.750 0.195
Br 2e 0.923 0.750 0.858
Cl 2e 0.088 0.750 0.594
Cl 2e 0.536 0.750 0.905
Cl 2e 0.371 0.750 0.275
Ba has 9 Br/Cl at 3.06–3.42 Å; Sr has 9 Br/Cl at 2.89–3.47 Å.
By those neighbours, the Ba polyhedra share edges and faces with one another and form sheets; the Sr polyhedra share corners, edges and faces with one another and form sheets. All the bonds between cations and anions together form a three-dimensional network.

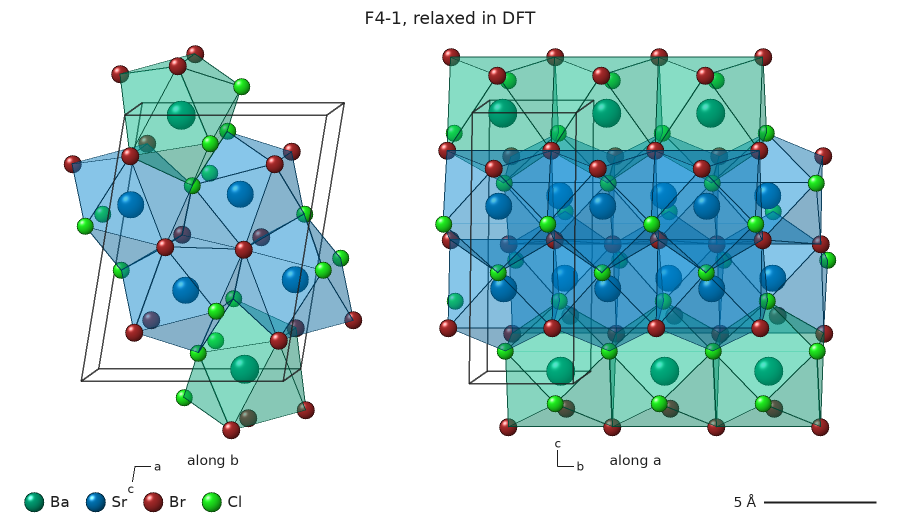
F4-1, relaxed in DFT, seen along b (left) and along a (right), with its conventional cell outlined. Polyhedra are drawn round Ba and Sr.

Volume 28.58 Å³/atom. Energy +14.5 meV/atom above DFT's lowest, where the learned potential had +14.1 above its own lowest of these.
On the final k-mesh, 5×3×2, the largest force is 0.004 eV/Å.
The gap is 4.96 eV, and direct.
The valence top lies at Γ, and is 79% Br p and 18% Cl p. Its inverse masses along x, y and z are 1.98, 0.59 and 0.19 per electron mass.
The conduction bottom lies at Γ, and is 46% Sr d, 31% Ba d, 11% Br d and 4% Cl s. Its inverse masses along x, y and z are 1.60, 1.89 and 1.51 per electron mass.
The relaxation and the bands in r²SCAN+rVV10 took 4.65 CPU core-hours.
In our DFT code, on that code's own k-mesh, r²SCAN without rVV10 gives a gap of 5.02 eV and the hybrid with 30.0% exact exchange 7.05 eV. That share is 1/ε∞, with ε∞ = 3.34 from r²SCAN's linear response for F1-1, since this one's own ε∞ wasn't calculated. Adding the shift gives 6.99 eV.
The bands nearest the valence top, in eV from it:
Γ: -0.21 -0.14 -0.12 0.00 4.96 5.42 5.75 5.81
Z: -0.33 -0.33 -0.31 -0.31 6.17 6.17 6.59 6.59
D: -0.42 -0.42 -0.29 -0.29 6.17 6.17 6.49 6.49
B: -0.28 -0.25 -0.11 -0.03 5.19 5.56 5.72 5.86
A: -0.34 -0.34 -0.20 -0.16 5.61 5.72 5.76 5.90
E: -0.29 -0.29 -0.24 -0.24 6.23 6.23 6.70 6.70
C_2: -0.32 -0.32 -0.25 -0.25 6.16 6.16 6.69 6.69
Y_2: -0.33 -0.32 -0.28 -0.15 5.54 5.58 5.77 5.83
0.5 of the way from Γ to Z: -0.38 -0.30 -0.30 -0.21 5.64 6.05 6.16 6.34
0.5 of the way from Z to D: -0.35 -0.35 -0.30 -0.30 6.17 6.17 6.53 6.53
0.5 of the way from D to B: -0.27 -0.26 -0.20 -0.15 5.88 5.99 6.25 6.26
0.5 of the way from B to Γ: -0.26 -0.17 -0.14 -0.01 5.05 5.57 5.67 5.85
0.5 of the way from Γ to A: -0.31 -0.23 -0.21 -0.09 5.20 5.64 5.82 5.83
0.5 of the way from A to E: -0.27 -0.27 -0.25 -0.13 5.93 6.13 6.24 6.30
0.5 of the way from E to Z: -0.32 -0.32 -0.29 -0.29 6.20 6.20 6.63 6.63
0.5 of the way from Z to C_2: -0.32 -0.32 -0.29 -0.29 6.17 6.17 6.63 6.63
0.5 of the way from C_2 to Y_2: -0.39 -0.32 -0.20 -0.10 5.87 5.94 6.29 6.34
0.5 of the way from Y_2 to Γ: -0.28 -0.20 -0.19 -0.13 5.13 5.62 5.76 5.88
The density of states per eV and atom, smeared by 0.1 eV, against the energy in eV from the valence top. An orbital's share counts only what lies in the atoms' spheres. Energies with no states are left out. Columns: total, Cl p, Br p, Sr d, Ba d.
-3.0: 0.14 0.03 0.02 0.00 0.00
-2.8: 0.86 0.19 0.11 0.01 0.00
-2.6: 1.25 0.29 0.16 0.01 0.00
-2.4: 1.34 0.32 0.18 0.02 0.00
-2.2: 1.43 0.36 0.18 0.02 0.00
-2.0: 1.44 0.38 0.18 0.02 0.00
-1.8: 1.15 0.28 0.18 0.01 0.00
-1.6: 1.32 0.29 0.27 0.02 0.00
-1.4: 1.27 0.21 0.38 0.01 0.00
-1.2: 1.33 0.20 0.45 0.01 0.00
-1.0: 1.41 0.18 0.54 0.01 0.00
-0.8: 1.57 0.22 0.61 0.02 0.00
-0.6: 1.92 0.27 0.76 0.02 0.00
-0.4: 2.03 0.30 0.82 0.02 0.00
-0.2: 1.32 0.19 0.55 0.01 0.00
0.0: 0.23 0.03 0.10 0.00 0.00
0.2: 0.01 0.00 0.00 0.00 0.00
5.0: 0.02 0.00 0.00 0.00 0.00
5.2: 0.05 0.00 0.00 0.01 0.00
5.4: 0.09 0.00 0.00 0.01 0.01
5.6: 0.17 0.00 0.00 0.02 0.01
5.8: 0.40 0.00 0.01 0.06 0.03
6.0: 0.63 0.00 0.01 0.10 0.05

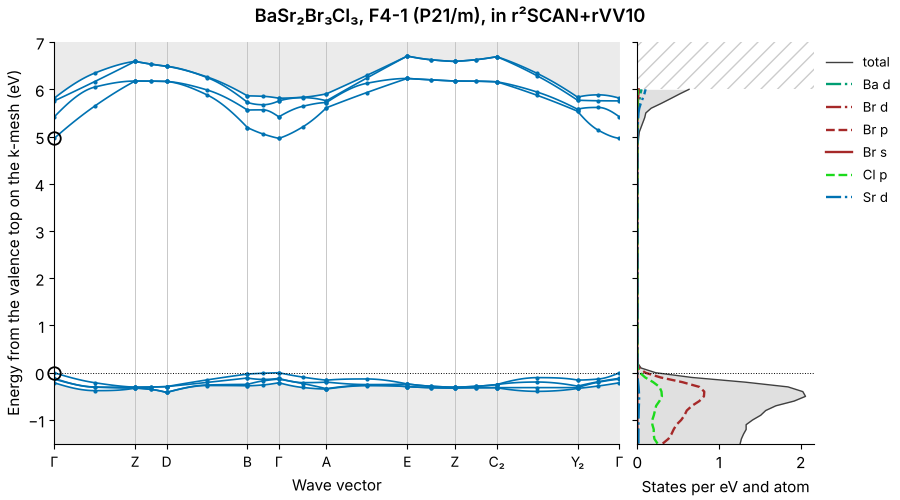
Bands and density of states of F4-1, in its cell of 18 atoms. The gap is 4.96 eV and direct. The valence top lies at Γ with most weight on Br p, and the conduction bottom at Γ with most on Sr d. Dots are calculated levels and lines join them in order of energy; only 8 bands round the valence top were kept, and any others lie in the grey areas. Rings mark the band edges. The density of states is known only up to 6.0 eV, and is hatched above.

F4-553, an ordering of polymorph F4, has 36 atoms in the cell that was calculated.
Relaxed:
P1; a 9.258, b 9.409, c 12.236, α 89.7, β 78.1, γ 89.8
Ba 0.782 0.711 0.887
Ba 0.438 0.457 0.233
Ba 0.429 0.962 0.238
Ba 0.948 0.711 0.219
Sr 0.768 0.193 0.876
Sr 0.615 0.449 0.558
Sr 0.119 0.213 0.557
Sr 0.139 0.709 0.564
Sr 0.620 0.972 0.555
Sr 0.279 0.959 0.896
Sr 0.267 0.464 0.895
Sr 0.949 0.210 0.222
Br 0.605 0.453 0.816
Br 0.024 0.462 0.739
Br 0.023 0.960 0.742
Br 0.768 0.964 0.089
Br 0.926 0.443 0.408
Br 0.377 0.709 0.708
Br 0.455 0.205 0.033
Br 0.371 0.209 0.705
Br 0.446 0.714 0.036
Br 0.055 0.212 0.957
Br 0.607 0.709 0.366
Br 0.797 0.714 0.611
Cl 0.603 0.959 0.811
Cl 0.154 0.454 0.135
Cl 0.151 0.967 0.135
Cl 0.908 0.978 0.394
Cl 0.769 0.469 0.098
Cl 0.325 0.455 0.496
Cl 0.323 0.965 0.499
Cl 0.221 0.710 0.325
Cl 0.790 0.205 0.626
Cl 0.222 0.209 0.320
Cl 0.615 0.214 0.359
Cl 0.078 0.713 0.957
Ba has 9 Br/Cl at 3.03–3.48 Å; Sr has 7 to 9 Br/Cl at 2.86–3.60 Å (uncounted ones from 3.64).
By those neighbours, the Ba polyhedra share edges and faces with one another and form sheets; the Sr polyhedra share corners, edges and faces with one another and form a three-dimensional network. All the bonds between cations and anions together form a three-dimensional network.
Volume 28.97 Å³/atom. Energy +38.2 meV/atom above DFT's lowest, where the learned potential had +36.7 above its own lowest of these.
On the final k-mesh, 3×3×2, the largest force is 0.010 eV/Å.
The gap is 5.01 eV, and direct.
The valence top lies at k = (0.000, 0.000, 0.000) in the calculated cell's axes, and is 84% Br p and 13% Cl p. Its inverse masses along x, y and z are 0.21, 0.55 and 0.55 per electron mass.
The conduction bottom lies at k = (0.000, 0.000, 0.000) in the calculated cell's axes, and is 55% Sr d, 26% Ba d and 9% Br d. Its inverse masses along x, y and z are 1.51, 1.54 and 1.68 per electron mass.
The relaxation and the bands in r²SCAN+rVV10 took 17.32 CPU core-hours.
In our DFT code, on that code's own k-mesh, r²SCAN without rVV10 gives a gap of 5.06 eV and the hybrid with 30.0% exact exchange 7.10 eV. That share is 1/ε∞, with ε∞ = 3.34 from r²SCAN's linear response for F1-1, since this one's own ε∞ wasn't calculated. Adding the shift gives 7.05 eV.

S1433, an ordered state, has 36 atoms in the cell that was calculated.
Relaxed:
P1; a 9.297, b 10.775, c 12.474, α 114.3, β 97.6, γ 104.6
Ba 0.961 0.614 0.212
Ba 0.301 0.124 0.554
Ba 0.986 0.115 0.204
Ba 0.728 0.397 0.456
Sr 0.626 0.071 0.902
Sr 0.697 0.854 0.441
Sr 0.366 0.386 0.122
Sr 0.393 0.895 0.128
Sr 0.031 0.389 0.775
Sr 0.625 0.613 0.885
Sr 0.016 0.922 0.756
Sr 0.312 0.617 0.558
Br 0.342 0.678 0.332
Br 0.003 0.304 0.042
Br 0.722 0.817 0.179
Br 0.246 0.056 0.017
Br 0.619 0.376 0.978
Br 0.975 0.648 0.971
Br 0.329 0.570 0.001
Br 0.794 0.083 0.710
Br 0.967 0.182 0.488
Br 0.350 0.325 0.358
Br 0.041 0.623 0.681
Br 0.552 0.062 0.403
Cl 0.657 0.152 0.165
Cl 0.669 0.548 0.298
Cl 0.156 0.931 0.269
Cl 0.206 0.201 0.797
Cl 0.682 0.376 0.689
Cl 0.443 0.803 0.883
Cl 0.829 0.908 0.925
Cl 0.333 0.447 0.685
Cl 0.656 0.697 0.603
Cl 0.006 0.844 0.496
Cl 0.375 0.933 0.675
Cl 0.016 0.447 0.362
Ba has 8 or 9 Br/Cl at 3.07–3.68 Å; Sr has 7 or 8 Br/Cl at 2.85–3.55 Å (uncounted ones from 3.57).
By those neighbours, the Ba polyhedra share corners, edges and faces with one another and form sheets; the Sr polyhedra share corners, edges and faces with one another and form a three-dimensional network. All the bonds between cations and anions together form a three-dimensional network.
Volume 29.48 Å³/atom. Energy +35.2 meV/atom above DFT's lowest, where the learned potential had +32.7 above its own lowest of these.
On the final k-mesh, 3×3×2, the largest force is 0.004 eV/Å.
The gap is 5.30 eV, and direct.
The valence top lies at k = (0.000, 0.000, 0.000) in the calculated cell's axes, and is 85% Br p and 13% Cl p. Its inverse masses along x, y and z are 1.07, 0.23 and 0.34 per electron mass.
The conduction bottom lies at k = (0.000, 0.000, 0.000) in the calculated cell's axes, and is 53% Sr d, 25% Ba d, 8% Br d and 4% Br p. Its inverse masses along x, y and z are 0.98, 1.16 and 0.45 per electron mass.
The relaxation and the bands in r²SCAN+rVV10 took 24.13 CPU core-hours.
In our DFT code, on that code's own k-mesh, r²SCAN without rVV10 gives a gap of 5.35 eV and the hybrid with 30.0% exact exchange 7.38 eV. That share is 1/ε∞, with ε∞ = 3.34 from r²SCAN's linear response for F1-1, since this one's own ε∞ wasn't calculated. Adding the shift gives 7.34 eV.

S1489, an ordered state of polymorph S1468, has 36 atoms in the cell that was calculated.
Relaxed:
P1; a 9.900, b 10.053, c 12.405, α 84.6, β 85.7, γ 63.3
Ba 0.478 0.270 0.999
Ba 0.660 0.413 0.326
Ba 0.013 0.254 0.013
Ba 0.520 0.732 0.000
Sr 0.200 0.391 0.334
Sr 0.806 0.617 0.661
Sr 0.988 0.739 0.978
Sr 0.344 0.594 0.684
Sr 0.866 0.051 0.666
Sr 0.141 0.949 0.330
Sr 0.316 0.070 0.646
Sr 0.674 0.924 0.359
Br 0.406 0.365 0.518
Br 0.333 0.031 0.116
Br 0.330 0.647 0.234
Br 0.253 0.301 0.811
Br 0.749 0.698 0.186
Br 0.659 0.353 0.766
Br 0.682 0.966 0.890
Br 0.579 0.665 0.486
Br 0.089 0.006 0.844
Br 0.984 0.681 0.438
Br 0.996 0.305 0.572
Br 0.930 0.975 0.144
Cl 0.998 0.272 0.268
Cl 0.150 0.451 0.099
Cl 0.516 0.222 0.246
Cl 0.342 0.065 0.408
Cl 0.313 0.607 0.921
Cl 0.488 0.772 0.754
Cl 0.845 0.562 0.897
Cl 0.677 0.399 0.076
Cl 0.649 0.951 0.599
Cl 0.832 0.092 0.429
Cl 0.178 0.888 0.566
Cl 0.015 0.721 0.733
Ba has 8 Br/Cl at 3.04–3.62 Å; Sr has 7 or 8 Br/Cl at 2.93–3.66 Å (uncounted ones from 3.69).
By those neighbours, the Ba polyhedra share corners, edges and faces with one another and form sheets; the Sr polyhedra share corners, edges and faces with one another and form a three-dimensional network. All the bonds between cations and anions together form a three-dimensional network.
Volume 30.48 Å³/atom. Energy +41.2 meV/atom above DFT's lowest, where the learned potential had +36.0 above its own lowest of these.
On the final k-mesh, 3×3×2, the largest force is 0.016 eV/Å.
The gap is 5.27 eV, and direct.
The valence top lies at k = (0.000, 0.000, 0.000) in the calculated cell's axes, and is 79% Br p and 19% Cl p. Its inverse masses along x, y and z are 1.11, 0.49 and 0.88 per electron mass.
The conduction bottom lies at k = (0.000, 0.000, 0.000) in the calculated cell's axes, and is 36% Sr s, 32% Br s, 11% Cl s, 10% Sr d and 4% Ba s. Its inverse masses along x, y and z are 2.70, 2.50 and 2.67 per electron mass.
The relaxation and the bands in r²SCAN+rVV10 took 17.92 CPU core-hours.
In our DFT code, on that code's own k-mesh, r²SCAN without rVV10 gives a gap of 5.38 eV and the hybrid with 30.0% exact exchange 7.29 eV. That share is 1/ε∞, with ε∞ = 3.34 from r²SCAN's linear response for F1-1, since this one's own ε∞ wasn't calculated. Adding the shift gives 7.19 eV.

S1540, an ordered state, has 18 atoms in the cell that was calculated.
Relaxed:
P4/nmm (origin choice 1); a 4.718, b 4.718, c 23.653, α 90.0, β 90.0, γ 90.0
Ba 2c 0.000 0.500 0.093
Sr 2c 0.000 0.500 0.425
Sr 2c 0.500 0.000 0.250
Br 2c 0.500 0.000 0.381
Br 2c 0.000 0.500 0.295
Br 2c 0.500 0.000 0.048
Cl 4f 0.000 0.000 0.176
Cl 2b 0.000 0.000 0.500
Ba has 9 Br/Cl at 3.07–3.50 Å; Sr has 9 Br/Cl at 2.95–3.50 Å.
By those neighbours, the Ba polyhedra share corners, edges and faces with one another and form sheets; the Sr polyhedra share corners, edges and faces with one another and form sheets. All the bonds between cations and anions together form a three-dimensional network.
Volume 29.26 Å³/atom. Energy +40.9 meV/atom above DFT's lowest, where the learned potential had +39.9 above its own lowest of these.
On the final k-mesh, 5×5×1, the largest force is 0.007 eV/Å.
The gap is 4.68 eV, and the smallest direct one 4.69 eV.
The valence top lies at k = (0.200, 0.200, 0.000) in the calculated cell's axes, and is 71% Br p and 27% Cl p. Its inverse masses along x, y and z are 0.78, 0.78 and 0.15 per electron mass.
The conduction bottom lies at Γ, and is 52% Ba d, 21% Sr d, 14% Br d, 5% Cl s and 5% Cl p. Its inverse masses along x, y and z are 2.03, 2.03 and 0.17 per electron mass.
The relaxation and the bands in r²SCAN+rVV10 took 4.91 CPU core-hours.
In our DFT code, on that code's own k-mesh, r²SCAN without rVV10 gives a gap of 4.75 eV and the hybrid with 30.0% exact exchange 6.74 eV. That share is 1/ε∞, with ε∞ = 3.34 from r²SCAN's linear response for F1-1, since this one's own ε∞ wasn't calculated. Adding the shift gives 6.67 eV.
